# Isotope shifts of the vibrations: Zr5Se4Xe12N24Cl12, polymorph S41

The nominal charges in Zr5Se4Xe12N24Cl12 are Zr +4, Se +4, Xe +4, N -3 and Cl -1.

The modes are from r²SCAN+rVV10, in our DFT code. The modes at 25i cm⁻¹ (A), 22i cm⁻¹ (A), 7i cm⁻¹ (A), 5 cm⁻¹ (A), 9 cm⁻¹ (A), 10 cm⁻¹ (A), 12 cm⁻¹ (A), 14 cm⁻¹ (A), 15 cm⁻¹ (A), 17 cm⁻¹ (A), 17 cm⁻¹ (A), 19 cm⁻¹ (A), 22 cm⁻¹ (A), 23 cm⁻¹ (A) and 24 cm⁻¹ (A) can't be told from zero, as the noise in the force constants is worth up to 46 cm⁻¹ there. Such modes are left out below.

Changing an isotope changes the masses and leaves the force constants alone, so the shifts show which atoms each line belongs to. The dynamical matrix was built again from the force constants that were calculated for the vibrations at Γ, with each of the elements below in turn given another mass, and modes were paired by the overlap of their eigenvectors. A star marks a pair whose squared overlap is under 0.7, where the new mass mixes neighbouring modes and the shift means little. The masses are physical constants.

| Element | Usual mass (amu) | Substituted mass (amu) |
| --- | --- | --- |
| N | 14.007 | 15.000 |
| Cl | 35.450 | 36.966 |
| Se | 78.971 | 81.917 |

| cm⁻¹ | Symmetry | N's share (%), and shift with ¹⁵N (cm⁻¹) | Cl's share (%), and shift with ³⁷Cl (cm⁻¹) | Se's share (%), and shift with ⁸²Se (cm⁻¹) |
| --- | --- | --- | --- | --- |
| 18.3 | A | 15, -0.10 | 1, 0.00 | 0, 0.00 |
| 19.8 | A | 31, -0.22 | 3, -0.01 | 1, 0.00 |
| 21.0 | A | 25, -0.18 | 6, -0.03 | 4, -0.01 |
| 21.7 | A | 22, -0.17 | 3, -0.01 | 1, 0.00 |
| 23.3 | A | 16, -0.13 | 6, -0.03 | 1, -0.01 |
| 24.9 | A | 25, -0.22 | 3, -0.01 | 0, 0.00 |
| 25.8 | A | 8, -0.07 | 8, -0.04 | 2, -0.01 |
| 26.6 | A | 21, -0.20 | 2, -0.01 | 1, 0.00 |
| 27.7 | A | 27, -0.26 | 3, -0.02 | 1, -0.01 |
| 28.2 | A | 35, -0.37 | 3, -0.02 | 1, -0.01 |
| 29.0 | A | 14, -0.13 | 3, -0.02 | 1, 0.00 |
| 29.8 | A | 23, -0.26 | 2, -0.01 | 1, -0.01 |
| 30.3 | A | 24, -0.26 | 7, -0.05 | 3, -0.02 |
| 30.9 | A | 23, -0.25 | 2, -0.01 | 2, -0.01 |
| 31.7 | A | 48, -0.55 | 6, -0.04 | 1, -0.01 |
| 32.2 | A | 38, -0.35 | 11, -0.07 | 2, -0.01 |
| 33.0 | A | 30, -0.36 | 3, -0.02 | 4, -0.02 |
| 33.6 | A | 22, -0.28 | 5, -0.04 | 3, -0.02 |
| 34.2 | A | 24, -0.29 | 6, -0.04 | 2, -0.01 |
| 35.3 | A | 38, -0.47 | 2, -0.02 | 2, -0.01 |
| 35.8 | A | 21, -0.23 | 11, -0.08 | 2, -0.01 |
| 36.0 | A | 24, -0.31 | 3, -0.02 | 2, -0.02 |
| 36.6 | A | 24, -0.31 | 5, -0.04 | 2, -0.01 |
| 37.7 | A | 55, -0.66 | 8, -0.07 | 3, -0.02 |
| 38.4 | A | 22, -0.29 | 15, -0.12 | 8, -0.05 |
| 39.3 | A | 23, -0.33 | 5, -0.04 | 2, -0.01 |
| 39.9 | A | 37, -0.51 | 7, -0.06 | 2, -0.01 |
| 40.3 | A | 27, -0.38 | 5, -0.04 | 3, -0.02 |
| 41.4 | A | 22, -0.28* | 16, -0.15 | 6, -0.05 |
| 41.6 | A | 35, -0.55* | 8, -0.07 | 3, -0.02 |
| 42.6 | A | 60, -0.87 | 7, -0.06 | 3, -0.02 |
| 42.9 | A | 54, -0.84 | 7, -0.07 | 3, -0.02 |
| 43.7 | A | 42, -0.69 | 3, -0.03 | 1, -0.01 |
| 44.1 | A | 31, -0.47 | 5, -0.05 | 4, -0.03 |
| 44.5 | A | 43, -0.55 | 15, -0.13 | 12, -0.10 |
| 45.3 | A | 36, -0.42* | 5, -0.05 | 3, -0.02 |
| 45.6 | A | 74, -1.31* | 4, -0.04 | 3, -0.02 |
| 46.3 | A | 68, -1.03 | 2, -0.02 | 1, -0.01 |
| 46.7 | A | 52, -0.89 | 16, -0.17 | 4, -0.04 |
| 47.6 | A | 44, -0.77* | 18, -0.17 | 2, -0.01 |
| 47.8 | A | 40, -0.54 | 2, -0.02 | 1, -0.01 |
| 48.9 | A | 17, -0.36 | 4, -0.04 | 1, -0.01 |
| 49.4 | A | 34, -0.62 | 7, -0.06 | 5, -0.04 |
| 49.8 | A | 22, -0.29 | 11, -0.11 | 7, -0.06 |
| 50.0 | A | 54, -0.89 | 6, -0.06 | 3, -0.03 |
| 51.3 | A | 54, -0.94* | 4, -0.04 | 3, -0.03 |
| 51.8 | A | 75, -1.14* | 4, -0.05 | 2, -0.02 |
| 53.1 | A | 28, -0.45 | 26, -0.28 | 10, -0.10 |
| 53.6 | A | 84, -1.50 | 1, -0.01 | 2, -0.02 |
| 54.8 | A | 74, -1.33 | 5, -0.06 | 9, -0.09 |
| 58.2 | A | 85, -1.69 | 5, -0.07 | 1, -0.01 |
| 58.7 | A | 73, -1.50 | 9, -0.11 | 5, -0.06 |
| 59.6 | A | 83, -1.65 | 6, -0.13* | 3, -0.04 |
| 59.8 | A | 54, -1.19 | 22, -0.23* | 8, -0.09 |
| 60.9 | A | 71, -1.51 | 9, -0.12 | 5, -0.06 |
| 61.5 | A | 77, -1.63 | 6, -0.07 | 2, -0.02 |
| 62.4 | A | 69, -1.39 | 9, -0.11 | 6, -0.06 |
| 64.5 | A | 68, -1.60 | 17, -0.25 | 7, -0.09 |
| 65.6 | A | 61, -1.26 | 16, -0.21 | 13, -0.15 |
| 66.5 | A | 59, -1.29 | 17, -0.24 | 11, -0.14 |
| 67.1 | A | 77, -1.78 | 13, -0.18 | 3, -0.04 |
| 67.7 | A | 66, -1.49 | 17, -0.24 | 5, -0.06 |
| 69.2 | A | 89, -2.06 | 3, -0.04 | 2, -0.03 |
| 71.0 | A | 83, -2.10 | 8, -0.21 | 1, -0.01 |
| 71.4 | A | 73, -1.70 | 16, -0.18* | 3, -0.04 |
| 71.6 | A | 58, -1.20* | 30, -0.42* | 6, -0.10 |
| 72.1 | A | 80, -2.10* | 11, -0.17 | 2, -0.02 |
| 73.4 | A | 44, -1.25 | 13, -0.20 | 33, -0.44 |
| 75.4 | A | 72, -1.66 | 12, -0.18 | 8, -0.10 |
| 76.2 | A | 90, -2.30 | 2, -0.04 | 1, -0.01 |
| 76.7 | A | 90, -2.33 | 2, -0.03 | 0, 0.00 |
| 77.9 | A | 46, -1.70* | 27, -0.46 | 11, -0.16 |
| 78.4 | A | 76, -2.11 | 14, -0.25 | 3, -0.04 |
| 79.0 | A | 88, -2.14* | 5, -0.08 | 2, -0.02 |
| 79.4 | A | 73, -1.65* | 8, -0.13 | 6, -0.09 |
| 82.0 | A | 57, -1.52 | 23, -0.38 | 7, -0.10 |
| 83.4 | A | 50, -1.58 | 35, -0.63 | 4, -0.06 |
| 84.9 | A | 82, -2.32 | 6, -0.11 | 4, -0.06 |
| 86.2 | A | 87, -2.52 | 5, -0.10 | 0, -0.01 |
| 86.7 | A | 77, -2.21 | 13, -0.23 | 3, -0.05 |
| 88.1 | A | 69, -2.26* | 17, -0.35 | 5, -0.08 |
| 88.7 | A | 84, -2.29* | 10, -0.16 | 1, -0.01 |
| 89.1 | A | 86, -2.43* | 4, -0.05 | 0, -0.01 |
| 90.9 | A | 50, -1.97 | 34, -0.71 | 7, -0.11 |
| 91.4 | A | 11, -0.29 | 65, -1.25 | 5, -0.08 |
| 92.0 | A | 58, -1.39* | 29, -0.45 | 2, -0.04 |
| 94.8 | A | 98, -3.13 | 1, -0.05 | 0, 0.00 |
| 96.3 | A | 11, -0.58* | 63, -1.24 | 4, -0.06 |
| 97.1 | A | 77, -2.74 | 12, -0.26 | 3, -0.05 |
| 98.2 | A | 71, -1.90* | 14, -0.26 | 4, -0.08 |
| 103.0 | A | 40, -1.33 | 36, -0.76 | 8, -0.15 |
| 104.9 | A | 5, -0.17 | 43, -0.95 | 7, -0.13 |
| 105.8 | A | 27, -0.95 | 51, -1.10 | 6, -0.12 |
| 109.9 | A | 42, -1.65 | 44, -1.14 | 4, -0.09 |
| 112.2 | A | 10, -0.30 | 72, -1.56 | 7, -0.15 |
| 114.1 | A | 8, -0.29 | 71, -1.68 | 12, -0.26 |
| 116.9 | A | 12, -0.50 | 70, -1.71 | 6, -0.15 |
| 118.6 | A | 15, -0.44 | 68, -1.65 | 8, -0.17 |
| 120.1 | A | 7, -0.23 | 74, -1.81 | 4, -0.09 |
| 121.5 | A | 10, -0.35 | 79, -1.95 | 1, -0.03 |
| 122.8 | A | 7, -0.29 | 62, -1.59 | 13, -0.30 |
| 129.6 | A | 8, -0.42 | 58, -1.60 | 15, -0.39 |
| 131.1 | A | 15, -0.78 | 41, -1.14 | 27, -0.69 |
| 135.1 | A | 4, -0.21 | 47, -1.75* | 33, -0.85 |
| 135.6 | A | 3, -0.13 | 63, -1.48* | 22, -0.55 |
| 140.7 | A | 1, -0.06 | 33, -0.90 | 45, -1.05 |
| 144.4 | A | 6, -0.39 | 64, -1.93 | 22, -0.84 |
| 146.5 | A | 14, -0.10 | 17, -0.81* | 61, -1.63 |
| 147.2 | A | 58, -3.80* | 24, -0.68* | 6, -0.12 |
| 148.6 | A | 23, -1.25 | 37, -0.82 | 26, -0.47 |
| 153.1 | A | 35, -2.12* | 19, -0.72 | 27, -1.00* |
| 153.6 | A | 25, -0.24* | 20, -0.48 | 34, -0.67* |
| 169.1 | A | 5, -0.36 | 30, -1.21 | 33, -1.04 |
| 178.7 | A | 4, -0.12 | 62, -2.51 | 29, -1.18 |
| 179.7 | A | 23, -1.92 | 58, -2.09 | 10, -0.31 |
| 187.5 | A | 17, -1.09 | 22, -0.76* | 28, -0.85 |
| 187.9 | A | 1, -0.02 | 37, -1.25* | 58, -1.83 |
| 191.6 | A | 77, -4.99 | 13, -0.54 | 8, -0.29 |
| 197.5 | A | 80, -5.35 | 7, -0.30 | 7, -0.28 |
| 199.3 | A | 85, -5.65 | 8, -0.34 | 2, -0.07 |
| 205.4 | A | 53, -3.37 | 12, -0.55 | 19, -0.72 |
| 209.9 | A | 3, -0.14 | 72, -3.09 | 6, -0.22 |
| 218.9 | A | 7, -0.45 | 66, -3.05 | 19, -0.78 |
| 220.6 | A | 6, -0.40 | 73, -3.27 | 12, -0.44 |
| 225.8 | A | 4, -0.23 | 76, -3.52 | 6, -0.24 |
| 244.1 | A | 2, -0.11 | 17, -0.88 | 45, -1.95 |
| 267.9 | A | 0, -0.03 | 27, -1.68 | 22, -1.03 |
| 273.1 | A | 0, -0.04 | 75, -3.61* | 10, -0.52 |
| 273.7 | A | 0, -0.01 | 87, -5.42* | 7, -0.33 |
| 277.7 | A | 1, -0.05 | 65, -3.74 | 18, -0.92 |
| 289.1 | A | 0, 0.00 | 69, -4.10 | 2, -0.09 |
| 303.0 | A | 0, -0.02 | 11, -0.76 | 35, -1.89 |
| 308.3 | A | 0, -0.01 | 21, -1.25 | 31, -1.65 |
| 322.7 | A | 0, -0.02 | 69, -4.57 | 1, -0.07 |
| 326.4 | A | 0, -0.02 | 63, -4.11 | 3, -0.14 |
| 370.2 | A | 0, 0.00 | 71, -5.44 | 0, -0.01 |
| 372.4 | A | 0, 0.00 | 76, -5.88 | 0, -0.02 |
| 379.1 | A | 0, 0.00 | 74, -5.76 | 0, -0.01 |
| 380.7 | A | 0, 0.00 | 71, -5.59 | 0, -0.01 |
| 383.4 | A | 0, 0.00 | 71, -5.52 | 0, -0.01 |
| 390.7 | A | 0, 0.00 | 66, -5.28 | 0, -0.02 |
| 2403.1 | A | 100, -80.91 | 0, 0.00 | 0, 0.00 |
| 2404.1 | A | 100, -80.94 | 0, 0.00 | 0, 0.00 |
| 2404.8 | A | 100, -80.97 | 0, 0.00 | 0, 0.00 |
| 2405.2 | A | 100, -80.98 | 0, 0.00 | 0, 0.00 |
| 2405.8 | A | 100, -81.00 | 0, 0.00 | 0, 0.00 |
| 2406.0 | A | 100, -81.01 | 0, 0.00 | 0, 0.00 |
| 2406.6 | A | 100, -81.03 | 0, 0.00 | 0, 0.00 |
| 2406.9 | A | 100, -81.04 | 0, 0.00 | 0, 0.00 |
| 2407.5 | A | 100, -81.06 | 0, 0.00 | 0, 0.00 |
| 2409.1 | A | 100, -81.11 | 0, 0.00 | 0, 0.00 |
| 2409.2 | A | 100, -81.12 | 0, 0.00 | 0, 0.00 |
| 2411.8 | A | 100, -81.21 | 0, 0.00 | 0, 0.00 |

For a small change of mass, or a mode that the element dominates, and unless the mode mixes with a near one of its own symmetry, a shift is close to ω[√(1 − s(1 − m/m′)) − 1], where m and m′ are the two masses and s is the element's share of the kinetic energy. That is exact for a diatomic molecule, and for any mode to first order in the change of mass. For the mode at 2412 cm⁻¹ (A) with ¹⁵N that is 2411.8 × [√(1 − 1.000 × 0.0662) − 1] = -81.21 cm⁻¹, against -81.21 from the whole matrix. The shifts are harmonic, and leave out the change of volume and the disorder of a mixture of isotopes.

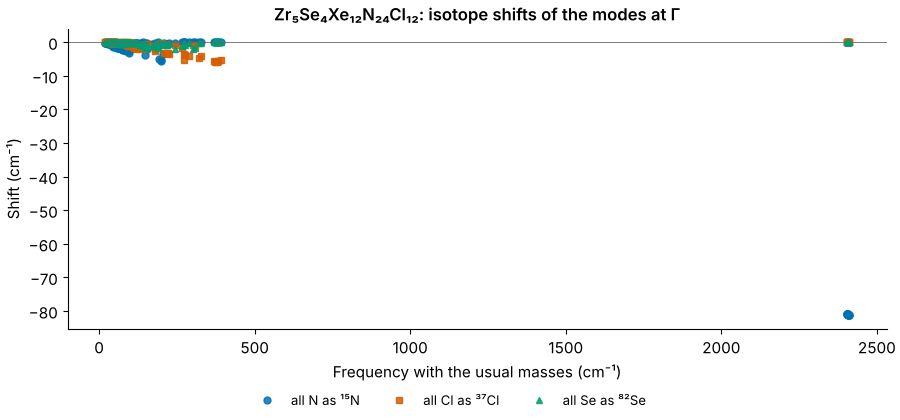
How far each real mode at Γ of polymorph S41 of Zr5Se4Xe12N24Cl12 moves when all atoms of one element are given another isotope's mass.
